# Photoelasticity: Mg3Ga2B4O12, polymorph F2

The nominal charges in Mg3Ga2B4O12 are Mg +2, Ga +3, B +3 and O -2.

The state of this polymorph that was run is F2-1.

The modes are from r²SCAN+rVV10, and the response to a field from r²SCAN, in our DFT code.

A strain changes the refractive indices. The photoelastic tensor p is the slope of the inverse of ε∞ against the strain.

The relaxed cell was strained in each of the six ways, in both senses, with the atoms held at their fractional places. The stress in GPa, positive in tension, and the forces in eV/Å are from r²SCAN+rVV10 on a mesh of 4×4×3 k-points. ε∞ is from r²SCAN on a mesh of 3×3×2. Shears are engineering strains, and tensors are listed as xx, yy, zz, yz, xz and xy. Our DFT code returned:

```
strain xx +1%
stress 5.5768 1.7152 0.5941 -0.0069 0.1471 -0.0018
ε∞ 3.227260 3.210698 2.926441 0.000380 -0.000657 -0.000185
B1 -0.01010 0.18238 0.00567
B2 -0.06609 -0.18290 0.00119
B3 0.10640 -0.15189 -0.02915
B4 -0.04927 0.16679 0.03818
B5 -0.00541 0.17550 -0.01061
B6 0.01807 -0.18242 -0.00106
B7 0.01967 -0.15951 -0.02788
B8 -0.10580 0.14859 0.02215
B9 0.07161 0.18373 0.00322
B10 -0.05932 -0.18887 -0.01206
B11 0.07939 -0.14057 -0.01049
B12 -0.02262 0.15768 0.02094
O1 0.29446 0.13974 -0.00549
O2 -0.27650 0.10014 -0.00227
O3 0.31068 -0.11329 -0.00407
O4 -0.01646 0.03969 0.01089
O5 0.02575 -0.02058 -0.02096
O6 0.22903 0.07431 0.00601
O7 0.03823 0.05229 -0.02136
O8 -0.23528 -0.12198 0.00409
O9 -0.22016 0.08157 -0.01708
O10 0.00331 -0.03779 -0.00413
O11 -0.30478 -0.07646 -0.00282
O12 0.32141 -0.10723 -0.01690
O13 0.28102 0.07883 -0.00459
O14 -0.33822 0.11411 0.02843
O15 0.23354 -0.09410 0.00976
O16 -0.02613 0.02672 0.01615
O17 0.01913 -0.03726 -0.00790
O18 0.25891 0.12165 0.00289
O19 -0.01270 0.03539 0.00889
O20 -0.25848 -0.12297 0.00772
O21 -0.30024 0.11558 -0.00033
O22 0.01660 -0.04009 -0.00847
O23 -0.28494 -0.08514 -0.01050
O24 0.32792 -0.11848 -0.01688
O25 0.31107 0.12791 -0.01410
O26 -0.26623 0.08994 -0.00446
O27 0.23190 -0.08216 0.01580
O28 -0.00200 0.03618 0.00769
O29 -0.02665 -0.04074 0.00992
O30 0.20746 0.07335 0.00858
O31 0.03040 0.03614 -0.00845
O32 -0.20885 -0.07489 -0.00007
O33 -0.29582 0.10274 -0.00340
O34 -0.00733 -0.04800 0.00094
O35 -0.31912 -0.13526 -0.00305
O36 0.25868 -0.09307 0.01354
Mg1 -0.04013 -0.03766 0.01941
Mg2 -0.00702 -0.02894 -0.03797
Mg3 0.01686 0.05139 -0.03867
Mg4 -0.01637 -0.03341 0.02630
Mg5 -0.00040 -0.01816 -0.03340
Mg6 0.02400 0.04940 -0.03253
Mg7 0.00263 0.02329 0.03593
Mg8 -0.03447 -0.03806 0.02515
Mg9 0.04216 0.05487 -0.03031
Ga1 0.00411 0.02369 0.03676
Ga2 -0.00947 -0.02052 0.01972
Ga3 -0.00491 -0.02157 0.02067
Ga4 -0.01193 -0.03065 -0.03847
Ga5 0.01463 0.03707 0.04290
Ga6 0.04417 -0.01603 0.01041

strain xx -1%
stress -5.9416 -1.7848 -0.6290 0.0100 -0.1672 0.0052
ε∞ 3.180745 3.196667 2.920214 0.001145 -0.000038 0.000288
B1 0.00752 -0.20611 -0.00579
B2 0.07055 0.20535 -0.00120
B3 -0.11830 0.17355 0.03181
B4 0.06043 -0.18883 -0.04169
B5 0.00358 -0.19748 0.01217
B6 -0.01562 0.20515 0.00153
B7 -0.02973 0.18071 0.02964
B8 0.11748 -0.16990 -0.02420
B9 -0.07641 -0.20706 -0.00293
B10 0.06479 0.21274 0.01371
B11 -0.09030 0.16067 0.01119
B12 0.03301 -0.17795 -0.02221
O1 -0.31449 -0.15617 0.01056
O2 0.29909 -0.11276 -0.00172
O3 -0.33439 0.12492 0.00467
O4 0.01448 -0.03717 -0.01101
O5 -0.03076 0.01557 0.02450
O6 -0.24687 -0.08495 -0.00648
O7 -0.04001 -0.04511 0.02259
O8 0.25291 0.13552 -0.00364
O9 0.23421 -0.09410 0.01478
O10 0.00125 0.03387 0.00212
O11 0.32594 0.08745 0.00021
O12 -0.34962 0.12050 0.02087
O13 -0.30092 -0.08926 0.00801
O14 0.36644 -0.12819 -0.03282
O15 -0.24808 0.10746 -0.00703
O16 0.02379 -0.02427 -0.01618
O17 -0.02378 0.03264 0.01142
O18 -0.27726 -0.13538 -0.00321
O19 0.01736 -0.03052 -0.01198
O20 0.27731 0.13707 -0.00802
O21 0.32315 -0.12690 0.00027
O22 -0.01463 0.03756 0.00850
O23 0.30501 0.09542 0.00843
O24 -0.35547 0.13267 0.02043
O25 -0.33212 -0.14477 0.01992
O26 0.28912 -0.10194 0.00052
O27 -0.24682 0.09512 -0.01374
O28 -0.00284 -0.03222 -0.00568
O29 0.02776 0.03411 -0.01087
O30 -0.22419 -0.08330 -0.00974
O31 -0.03200 -0.02903 0.00971
O32 0.22630 0.08528 0.00040
O33 0.31896 -0.11388 0.00354
O34 0.01195 0.04397 -0.00289
O35 0.34043 0.15182 -0.00102
O36 -0.28100 0.10499 -0.01038
Mg1 0.04096 0.04051 -0.01903
Mg2 0.00765 0.03094 0.03828
Mg3 -0.01777 -0.05647 0.03802
Mg4 0.01741 0.03628 -0.02632
Mg5 0.00137 0.02002 0.03384
Mg6 -0.02481 -0.05272 0.03240
Mg7 -0.00340 -0.02526 -0.03648
Mg8 0.03556 0.04248 -0.02424
Mg9 -0.04314 -0.05979 0.02929
Ga1 -0.00601 -0.02718 -0.04153
Ga2 0.00933 0.02193 -0.02149
Ga3 0.00439 0.02321 -0.02305
Ga4 0.01374 0.03422 0.04323
Ga5 -0.01656 -0.04119 -0.04776
Ga6 -0.04596 0.01616 -0.01222

strain yy +1%
stress 1.7039 5.5964 0.5958 0.0042 -0.1493 -0.0001
ε∞ 3.210935 3.226977 2.926429 0.001168 0.000002 0.000291
B1 -0.02515 -0.13366 -0.00668
B2 0.03038 0.22216 -0.00896
B3 -0.05848 0.12154 -0.01622
B4 0.05864 -0.11193 0.01650
B5 -0.01549 -0.22313 0.00961
B6 0.03960 0.18402 -0.00863
B7 -0.07950 0.12727 -0.01735
B8 0.05406 -0.16869 0.03209
B9 -0.01658 -0.17140 -0.00613
B10 0.03893 0.13234 0.00656
B11 -0.07595 0.18495 -0.03431
B12 0.07425 -0.17337 0.03349
O1 0.07606 0.11692 -0.01281
O2 -0.04865 0.09285 0.00324
O3 0.10950 -0.11482 -0.00078
O4 -0.02786 0.38677 -0.01233
O5 -0.00284 -0.42144 -0.00641
O6 0.09276 0.10833 -0.00616
O7 0.01024 0.34194 0.00565
O8 -0.10948 -0.14222 -0.00225
O9 -0.07667 0.13178 0.00543
O10 0.00393 -0.33046 0.00352
O11 -0.06253 -0.07618 -0.00341
O12 0.06806 -0.05862 0.01255
O13 0.06175 0.07266 -0.00028
O14 -0.07054 0.06764 -0.01314
O15 0.07566 -0.14776 -0.01291
O16 -0.01918 0.39548 -0.01233
O17 0.00942 -0.41489 -0.00207
O18 0.11384 0.14295 0.00945
O19 -0.00171 0.43553 -0.00568
O20 -0.10078 -0.12871 -0.00157
O21 -0.10171 0.09825 -0.01855
O22 0.02430 -0.39991 0.02243
O23 -0.07459 -0.07502 0.00262
O24 0.07066 -0.06162 0.02241
O25 0.06173 0.11731 -0.00744
O26 -0.04783 0.09201 0.01072
O27 0.08468 -0.14578 -0.02113
O28 -0.00939 0.31699 0.00769
O29 -0.01128 -0.32417 -0.01601
O30 0.10180 0.12316 -0.00546
O31 0.01567 0.34605 0.01048
O32 -0.08954 -0.10903 0.01351
O33 -0.10943 0.09649 -0.00598
O34 0.01133 -0.31982 0.00324
O35 -0.07558 -0.11848 0.01032
O36 0.04800 -0.08937 -0.00231
Mg1 0.03224 0.02351 0.02158
Mg2 0.00337 0.02128 -0.03425
Mg3 -0.02663 -0.06436 -0.03469
Mg4 0.03236 0.03128 0.01685
Mg5 0.00756 0.01600 -0.03213
Mg6 -0.03197 -0.03296 -0.02537
Mg7 -0.00534 -0.01596 0.03210
Mg8 0.02747 0.05076 0.03155
Mg9 -0.02540 -0.05379 -0.04012
Ga1 -0.01236 -0.02729 0.04042
Ga2 -0.00722 -0.00533 0.01347
Ga3 -0.00828 -0.00944 0.01420
Ga4 0.00921 0.03832 -0.04546
Ga5 -0.00567 -0.03791 0.04470
Ga6 -0.01386 0.07102 0.02291

strain yy -1%
stress -1.7963 -5.9388 -0.6308 -0.0112 0.1651 0.0036
ε∞ 3.196927 3.180524 2.920227 0.000301 -0.000666 -0.000168
B1 0.02632 0.16789 0.00805
B2 -0.03370 -0.26002 0.01005
B3 0.06527 -0.15334 0.01687
B4 -0.06489 0.14350 -0.01717
B5 0.01729 0.26177 -0.01043
B6 -0.04159 -0.22173 0.01016
B7 0.08561 -0.15947 0.01838
B8 -0.06102 0.20291 -0.03505
B9 0.01865 0.20585 0.00754
B10 -0.04135 -0.16578 -0.00729
B11 0.08301 -0.21995 0.03787
B12 -0.08001 0.20851 -0.03688
O1 -0.07774 -0.11671 0.01224
O2 0.04986 -0.09060 -0.00256
O3 -0.11538 0.10858 -0.00538
O4 0.03053 -0.42938 0.01711
O5 0.00088 0.46540 0.00950
O6 -0.09946 -0.10542 0.00295
O7 -0.01169 -0.37972 -0.00680
O8 0.11797 0.14163 0.00407
O9 0.07860 -0.12904 -0.00205
O10 -0.00315 0.36879 -0.00773
O11 0.06382 0.06845 0.00923
O12 -0.07151 0.05409 -0.01505
O13 -0.06312 -0.06404 -0.00504
O14 0.07404 -0.06387 0.01586
O15 -0.07722 0.14612 0.00984
O16 0.02005 -0.43907 0.01720
O17 -0.01236 0.45955 0.00424
O18 -0.12180 -0.14277 -0.01126
O19 0.00447 -0.48084 0.00407
O20 0.10880 0.12847 0.00337
O21 0.10745 -0.09131 0.02617
O22 -0.02657 0.44301 -0.02805
O23 0.07592 0.06602 0.00265
O24 -0.07425 0.05718 -0.02542
O25 -0.06316 -0.11800 0.00646
O26 0.04908 -0.08995 -0.01020
O27 -0.08675 0.14381 0.01863
O28 0.00888 -0.35463 -0.00426
O29 0.01288 0.36062 0.01838
O30 -0.10890 -0.11974 0.00226
O31 -0.01760 -0.38345 -0.01238
O32 0.09679 0.10575 -0.01069
O33 0.11526 -0.08904 0.01263
O34 -0.01183 0.35721 -0.00745
O35 0.07688 0.11883 -0.00926
O36 -0.04936 0.08687 0.00151
Mg1 -0.03274 -0.02952 -0.02126
Mg2 -0.00391 -0.02566 0.03419
Mg3 0.02595 0.07289 0.03389
Mg4 -0.03176 -0.03722 -0.01619
Mg5 -0.00802 -0.02006 0.03265
Mg6 0.03176 0.04007 0.02456
Mg7 0.00584 0.02022 -0.03243
Mg8 -0.02757 -0.05785 -0.03123
Mg9 0.02576 0.06224 0.03986
Ga1 0.01380 0.03434 -0.04561
Ga2 0.00779 0.00412 -0.01499
Ga3 0.00910 0.00853 -0.01614
Ga4 -0.01052 -0.04577 0.05064
Ga5 0.00640 0.04509 -0.04948
Ga6 0.01424 -0.07439 -0.02536

strain zz +1%
stress 0.5957 0.5973 2.6617 -0.0003 0.0012 -0.0019
ε∞ 3.198674 3.198289 2.927922 0.000776 -0.000347 0.000054
B1 0.00334 0.00397 0.00045
B2 0.00326 0.00362 -0.00168
B3 -0.00627 -0.00052 -0.04933
B4 0.00094 -0.00545 0.05677
B5 -0.00541 0.00056 -0.00751
B6 0.00148 -0.00467 -0.00961
B7 0.00573 0.00536 -0.04953
B8 0.00586 0.00513 0.05700
B9 0.00153 -0.00514 -0.00731
B10 -0.00446 0.00180 -0.01076
B11 0.00144 -0.00449 -0.04943
B12 -0.00737 -0.00018 0.05679
O1 -0.05302 -0.01689 -0.04635
O2 0.02309 -0.01360 0.00219
O3 -0.04708 0.03887 0.04531
O4 -0.00510 -0.03156 0.04010
O5 0.02043 0.05836 -0.04581
O6 -0.02607 -0.01175 0.00153
O7 0.01858 -0.05409 -0.00308
O8 0.02652 0.01350 0.03878
O9 0.04798 -0.02005 -0.00102
O10 -0.00060 0.02667 0.00087
O11 0.04571 0.03848 -0.00274
O12 -0.02550 0.01874 0.03908
O13 -0.04678 -0.03710 0.00259
O14 0.02282 -0.01833 -0.03775
O15 -0.05513 0.02273 0.00039
O16 -0.00795 -0.03345 0.03731
O17 0.01071 0.06136 -0.04306
O18 -0.02819 -0.00926 -0.03797
O19 -0.01201 -0.06028 0.04817
O20 0.03408 0.00796 0.03763
O21 0.04756 -0.05018 -0.04398
O22 0.00815 0.03047 -0.03901
O23 0.03974 0.04097 0.00170
O24 -0.02468 0.02144 0.03690
O25 -0.05936 -0.01373 -0.04355
O26 0.02336 -0.01161 -0.00025
O27 -0.04897 0.01061 0.00312
O28 0.00247 -0.02600 0.00099
O29 -0.00966 0.04975 0.00220
O30 -0.01850 -0.01628 -0.00021
O31 0.00828 -0.05126 0.00124
O32 0.02418 0.01400 0.00079
O33 0.04194 -0.03483 -0.04348
O34 -0.00465 0.02419 0.00038
O35 0.05279 0.01702 0.04950
O36 -0.02384 0.01431 -0.00008
Mg1 0.00021 -0.00137 -0.01488
Mg2 -0.00235 -0.00202 0.02332
Mg3 0.00027 -0.00162 0.00246
Mg4 0.00176 0.00119 -0.01340
Mg5 0.00220 -0.00159 0.02343
Mg6 -0.00157 0.00048 0.00875
Mg7 0.00031 0.00236 -0.02624
Mg8 -0.00143 0.00095 -0.00882
Mg9 0.00075 0.00087 0.00609
Ga1 -0.00421 -0.00033 -0.03102
Ga2 -0.01251 -0.01852 0.01525
Ga3 -0.01448 -0.01725 0.01463
Ga4 0.00045 0.00459 0.02710
Ga5 0.00320 -0.00239 -0.03035
Ga6 0.02602 0.03545 0.01544

strain zz -1%
stress -0.6273 -0.6289 -2.7820 0.0000 -0.0014 0.0023
ε∞ 3.209304 3.208968 2.918905 0.000736 -0.000340 0.000059
B1 -0.00357 -0.00394 -0.00086
B2 -0.00366 -0.00355 0.00274
B3 0.00655 0.00068 0.04976
B4 -0.00108 0.00546 -0.05790
B5 0.00539 -0.00066 0.00740
B6 -0.00136 0.00449 0.01115
B7 -0.00570 -0.00537 0.05007
B8 -0.00608 -0.00555 -0.05794
B9 -0.00151 0.00512 0.00716
B10 0.00440 -0.00219 0.01241
B11 -0.00121 0.00461 0.05008
B12 0.00785 0.00049 -0.05786
O1 0.05661 0.01474 0.05046
O2 -0.02530 0.01097 -0.00505
O3 0.04700 -0.04349 -0.04923
O4 0.00314 0.03014 -0.04013
O5 -0.02467 -0.06042 0.04980
O6 0.02489 0.01496 -0.00417
O7 -0.01958 0.05837 0.00240
O8 -0.02356 -0.01500 -0.03849
O9 -0.05153 0.02144 0.00123
O10 0.00452 -0.02710 -0.00375
O11 -0.04924 -0.04077 0.00256
O12 0.02529 -0.01556 -0.03869
O13 0.05031 0.03983 -0.00199
O14 -0.02242 0.01519 0.03754
O15 0.05919 -0.02470 -0.00113
O16 0.00545 0.03185 -0.03680
O17 -0.01439 -0.06301 0.04712
O18 0.02593 0.01008 0.03816
O19 0.01630 0.06258 -0.05225
O20 -0.03186 -0.00866 -0.03739
O21 -0.04723 0.05522 0.04793
O22 -0.00639 -0.02922 0.03891
O23 -0.04308 -0.04405 -0.00245
O24 0.02414 -0.01832 -0.03651
O25 0.06297 0.01113 0.04720
O26 -0.02584 0.00866 -0.00235
O27 0.05276 -0.01162 -0.00379
O28 -0.00683 0.02632 0.00200
O29 0.01030 -0.05342 -0.00169
O30 0.01658 0.02039 -0.00252
O31 -0.00861 0.05548 -0.00181
O32 -0.02227 -0.01788 0.00205
O33 -0.04158 0.03859 0.04716
O34 0.00850 -0.02471 -0.00284
O35 -0.05673 -0.01460 -0.05333
O36 0.02618 -0.01153 0.00287
Mg1 -0.00082 0.00099 0.02234
Mg2 0.00219 0.00157 -0.02960
Mg3 -0.00117 0.00095 -0.01238
Mg4 -0.00082 -0.00155 0.02091
Mg5 -0.00185 0.00162 -0.02931
Mg6 0.00131 0.00042 -0.01685
Mg7 -0.00048 -0.00207 0.03210
Mg8 0.00142 0.00012 0.01817
Mg9 -0.00005 -0.00146 -0.01582
Ga1 0.00429 0.00010 0.03583
Ga2 0.01277 0.01940 -0.01544
Ga3 0.01526 0.01797 -0.01496
Ga4 -0.00081 -0.00456 -0.03235
Ga5 -0.00323 0.00240 0.03550
Ga6 -0.02700 -0.03736 -0.01538

strain yz +2%
stress -0.0358 -0.0266 -0.0697 1.5903 -0.0016 -0.3170
ε∞ 3.203319 3.203608 2.923185 0.007485 -0.000074 -0.001394
B1 -0.11307 -0.02940 0.00461
B2 0.05421 -0.04874 0.00255
B3 0.05170 -0.03070 -0.00852
B4 0.00561 0.04638 0.00645
B5 -0.09710 0.03248 -0.00198
B6 0.10347 -0.01877 -0.00150
B7 -0.00889 -0.05353 -0.00024
B8 -0.05711 0.07824 -0.00047
B9 -0.05821 0.00297 -0.00214
B10 0.06715 0.00882 -0.00016
B11 0.05622 -0.08519 0.00912
B12 -0.00089 0.10060 -0.00733
O1 0.02614 0.01105 -0.01559
O2 -0.01470 -0.02635 -0.01819
O3 0.02491 0.02087 0.02192
O4 0.02921 -0.01549 -0.00422
O5 -0.06736 -0.00192 0.04365
O6 0.00229 -0.00606 0.04842
O7 0.01817 0.01411 -0.03178
O8 -0.04755 -0.00440 -0.00932
O9 0.00647 -0.01280 0.01370
O10 -0.02030 -0.01090 -0.02855
O11 0.02725 -0.03877 0.04106
O12 0.00884 0.05443 0.01870
O13 -0.02031 0.03312 -0.04565
O14 -0.01816 -0.05107 -0.01102
O15 -0.00252 -0.00476 -0.00348
O16 0.03962 -0.02502 -0.00404
O17 -0.05678 -0.01316 0.06483
O18 0.04833 0.02008 0.02686
O19 0.05692 -0.01043 -0.05301
O20 -0.04162 -0.00503 -0.03500
O21 -0.00813 -0.05270 -0.04581
O22 -0.03937 0.04043 -0.00215
O23 0.02075 -0.03613 0.05304
O24 0.01877 0.06337 0.01849
O25 0.01583 0.01446 -0.00683
O26 -0.00501 -0.01925 -0.01600
O27 0.00433 -0.01347 -0.03439
O28 0.01066 0.03659 0.02486
O29 -0.02593 -0.02107 0.01919
O30 0.00846 -0.00499 0.02488
O31 0.03092 0.00387 -0.01215
O32 -0.00434 0.02126 -0.03551
O33 -0.01843 -0.03898 -0.01019
O34 -0.00995 -0.02000 -0.02935
O35 -0.02008 -0.01661 0.01027
O36 0.00665 0.03179 0.02430
Mg1 -0.00510 0.02342 -0.00412
Mg2 -0.00735 -0.06600 -0.00357
Mg3 0.01975 -0.07561 -0.00689
Mg4 -0.01304 0.01766 0.00563
Mg5 -0.00679 -0.06644 -0.00361
Mg6 0.00070 -0.03794 -0.00015
Mg7 0.00624 0.06213 0.00419
Mg8 -0.02569 0.06378 0.00328
Mg9 0.01530 -0.08323 0.00217
Ga1 0.01501 0.12001 0.00123
Ga2 0.03406 0.04666 -0.03949
Ga3 0.03863 0.04797 -0.03658
Ga4 -0.01919 -0.12677 0.00543
Ga5 0.01738 0.11856 -0.00312
Ga6 -0.05702 0.03659 0.07331

strain yz -2%
stress -0.0019 -0.0576 -0.0691 -1.5982 0.0060 0.3165
ε∞ 3.203782 3.203088 2.923135 -0.006078 -0.000460 0.001461
B1 0.11294 0.02795 -0.00461
B2 -0.05637 0.05018 -0.00227
B3 -0.04827 0.03235 0.00912
B4 -0.00739 -0.04720 -0.00728
B5 0.09799 -0.03510 0.00263
B6 -0.10344 0.02147 0.00196
B7 0.01071 0.05394 -0.00069
B8 0.05400 -0.07985 0.00063
B9 0.06020 -0.00281 0.00219
B10 -0.06818 -0.00934 0.00110
B11 -0.05304 0.08586 -0.01068
B12 -0.00016 -0.10057 0.00886
O1 -0.02070 -0.00599 0.01798
O2 0.01158 0.03112 0.01727
O3 -0.02290 -0.03167 -0.03384
O4 -0.03252 0.02614 0.00203
O5 0.06242 -0.01127 -0.03841
O6 -0.00007 0.01565 -0.05315
O7 -0.02041 0.00104 0.03243
O8 0.04551 -0.00575 0.00880
O9 -0.01141 0.01952 -0.00801
O10 0.02438 -0.00141 0.02676
O11 -0.03140 0.02923 -0.03594
O12 -0.00890 -0.05946 -0.02085
O13 0.02458 -0.02284 0.04113
O14 0.01778 0.05617 0.01411
O15 0.00832 -0.00046 -0.00230
O16 -0.04307 0.03457 0.00191
O17 0.05242 -0.00065 -0.05888
O18 -0.04622 -0.01092 -0.02678
O19 -0.05272 0.02482 0.04670
O20 0.03931 -0.00512 0.03475
O21 0.00559 0.06592 0.05871
O22 0.04239 -0.05069 0.00462
O23 -0.02524 0.02566 -0.04931
O24 -0.01811 -0.06899 -0.02145
O25 -0.01099 -0.01030 0.00813
O26 0.00255 0.02364 0.01461
O27 0.00042 0.00907 0.02928
O28 -0.01514 -0.02431 -0.02255
O29 0.02710 0.00808 -0.02056
O30 -0.00644 0.01474 -0.02903
O31 -0.03238 0.01006 0.01334
O32 0.00232 -0.03150 0.03897
O33 0.01681 0.05049 0.02173
O34 0.01437 0.00654 0.02744
O35 0.01444 0.01202 -0.01235
O36 -0.00409 -0.03675 -0.02290
Mg1 0.00863 -0.02653 0.00703
Mg2 0.00905 0.06234 0.00164
Mg3 -0.02385 0.08053 0.00352
Mg4 0.01779 -0.02111 -0.00288
Mg5 0.00778 0.06322 0.00172
Mg6 -0.00486 0.04268 -0.00315
Mg7 -0.00766 -0.05887 -0.00199
Mg8 0.02911 -0.06718 -0.00056
Mg9 -0.01801 0.08758 -0.00538
Ga1 -0.01551 -0.11538 -0.00132
Ga2 -0.03202 -0.04573 0.03848
Ga3 -0.03599 -0.04735 0.03489
Ga4 0.02018 0.12104 -0.00472
Ga5 -0.01959 -0.11331 0.00278
Ga6 0.05637 -0.04518 -0.07539

strain xz +2%
stress 0.2722 -0.3329 -0.0667 0.0000 1.5924 -0.0161
ε∞ 3.205252 3.201845 2.923175 0.000594 0.006434 -0.000163
B1 0.02163 0.06320 0.00010
B2 -0.00631 -0.09789 0.00163
B3 -0.08326 -0.01408 0.00684
B4 0.10379 0.03794 -0.00769
B5 -0.03133 0.07798 -0.00431
B6 -0.00524 -0.04145 0.00209
B7 -0.06079 -0.07248 0.00013
B8 0.07236 -0.02316 0.00252
B9 0.02139 0.12506 0.00450
B10 -0.05229 -0.08553 -0.00259
B11 -0.02931 -0.00643 -0.00540
B12 0.05148 0.03322 0.00305
O1 -0.03047 0.05216 -0.03202
O2 -0.00307 0.00783 -0.04025
O3 -0.03509 -0.02061 -0.04267
O4 0.04263 0.03495 -0.02963
O5 -0.03780 -0.02379 0.02788
O6 -0.00783 0.02748 -0.00717
O7 -0.03779 -0.00188 0.04845
O8 0.03436 -0.04169 0.00048
O9 -0.00032 0.03611 0.02755
O10 -0.02357 -0.00440 0.02790
O11 0.00203 -0.01204 0.01303
O12 -0.02768 0.01352 0.00930
O13 -0.03116 0.00414 -0.02069
O14 0.04995 -0.00863 -0.01867
O15 -0.00742 -0.04554 -0.03439
O16 0.04586 0.02779 -0.03553
O17 -0.02811 -0.02956 0.00714
O18 -0.01168 0.05821 -0.00451
O19 0.02027 0.01609 -0.01474
O20 0.01789 -0.05616 0.02485
O21 0.02167 0.03751 0.04276
O22 -0.03382 -0.02980 0.04030
O23 0.00955 -0.00325 0.00515
O24 -0.03013 0.00627 0.01279
O25 -0.02317 0.05618 -0.03765
O26 -0.01373 0.00102 -0.03817
O27 -0.00571 -0.02459 -0.03154
O28 0.03401 0.01100 -0.01746
O29 0.01646 -0.00356 -0.03200
O30 -0.02551 0.00936 0.02054
O31 -0.02074 -0.00657 0.02304
O32 0.02985 -0.01164 -0.00052
O33 0.02497 0.01439 0.03785
O34 -0.01789 -0.01145 0.01496
O35 -0.00386 -0.06046 0.02404
O36 0.02554 -0.00278 0.03469
Mg1 0.00886 0.02237 0.00283
Mg2 -0.07808 0.00556 -0.00381
Mg3 -0.09423 -0.01233 -0.00024
Mg4 0.03678 0.02146 0.00620
Mg5 -0.06353 0.02104 0.00177
Mg6 -0.04277 -0.02408 -0.00686
Mg7 0.07132 -0.01614 0.00172
Mg8 0.06044 0.00934 -0.00421
Mg9 -0.06466 -0.01064 0.00135
Ga1 0.09957 -0.02819 -0.00555
Ga2 0.04147 0.02482 -0.01998
Ga3 0.04690 0.03043 -0.02662
Ga4 -0.10685 0.00923 0.00163
Ga5 0.11855 0.00107 0.00346
Ga6 0.04560 -0.06590 0.04238

strain xz -2%
stress -0.3559 0.2952 -0.0722 0.0076 -1.5976 0.0184
ε∞ 3.202198 3.204534 2.923163 0.001007 -0.007307 0.000349
B1 -0.02422 -0.06110 0.00118
B2 0.00544 0.09735 -0.00026
B3 0.08156 0.01280 -0.00888
B4 -0.10273 -0.03663 0.00891
B5 0.03094 -0.07779 0.00344
B6 0.00724 0.03995 -0.00136
B7 0.05848 0.07167 -0.00041
B8 -0.07050 0.02374 -0.00195
B9 -0.02166 -0.12359 -0.00424
B10 0.05369 0.08283 0.00219
B11 0.02605 0.00613 0.00590
B12 -0.04827 -0.03260 -0.00407
O1 0.04607 -0.05522 0.04325
O2 -0.01053 -0.00924 0.03532
O3 0.04571 0.01550 0.04131
O4 -0.04345 -0.03181 0.02783
O5 0.03311 0.01743 -0.01967
O6 0.01645 -0.02400 0.00645
O7 0.03437 0.00666 -0.04886
O8 -0.04178 0.04108 -0.00352
O9 -0.01317 -0.03562 -0.03344
O10 0.02510 0.00096 -0.03119
O11 -0.01262 0.00790 -0.01727
O12 0.04135 -0.01073 -0.01083
O13 0.04280 -0.00070 0.02557
O14 -0.06237 0.00612 0.01933
O15 0.02211 0.04431 0.03961
O16 -0.04726 -0.02414 0.03455
O17 0.02441 0.02500 0.00018
O18 0.01944 -0.05767 0.00848
O19 -0.01640 -0.01086 0.00720
O20 -0.02545 0.05607 -0.02757
O21 -0.03160 -0.03277 -0.04228
O22 0.03464 0.02667 -0.03922
O23 -0.02057 -0.00130 -0.00950
O24 0.04274 -0.00356 -0.01299
O25 0.03898 -0.05913 0.04888
O26 -0.00120 -0.00254 0.03489
O27 0.01985 0.02342 0.03622
O28 -0.03557 -0.00729 0.02011
O29 -0.01415 -0.00187 0.03321
O30 0.03448 -0.00542 -0.02080
O31 0.01848 0.01256 -0.02440
O32 -0.03818 0.00854 0.00151
O33 -0.03464 -0.01016 -0.03720
O34 0.01943 0.00842 -0.01759
O35 -0.01129 0.06288 -0.03539
O36 -0.01107 0.00464 -0.03087
Mg1 -0.01356 -0.01951 0.00010
Mg2 0.07642 -0.00198 0.00198
Mg3 0.09662 0.00663 -0.00258
Mg4 -0.04027 -0.01887 -0.00388
Mg5 0.06247 -0.01770 -0.00335
Mg6 0.04686 0.02075 0.00378
Mg7 -0.06991 0.01285 0.00004
Mg8 -0.06345 -0.00411 0.00695
Mg9 0.06839 0.00481 -0.00493
Ga1 -0.09823 0.02356 0.00571
Ga2 -0.04070 -0.02147 0.01780
Ga3 -0.04545 -0.02716 0.02473
Ga4 0.10552 -0.00430 -0.00159
Ga5 -0.11728 -0.00622 -0.00342
Ga6 -0.05163 0.06586 -0.04308

strain xy +2%
stress -0.0872 -0.1296 -0.0224 -0.3135 -0.0133 4.0061
ε∞ 3.204802 3.203081 2.923540 0.001417 -0.001209 0.016339
B1 0.42544 -0.06787 -0.01977
B2 -0.35385 0.06892 -0.01507
B3 -0.34290 -0.11073 0.02440
B4 0.36033 0.13389 -0.00108
B5 0.35231 -0.07437 -0.00105
B6 -0.40291 0.12699 0.01817
B7 -0.32423 -0.17609 -0.02297
B8 0.32535 0.07746 -0.02356
B9 0.37847 -0.01338 0.01991
B10 -0.42628 0.06608 -0.00062
B11 -0.28630 -0.12202 0.00377
B12 0.31045 0.14179 0.01866
O1 0.26507 0.18500 0.02294
O2 0.19905 -0.17801 -0.00373
O3 -0.30404 0.26185 0.01083
O4 0.10049 -0.08385 0.01109
O5 -0.10090 -0.02287 -0.02163
O6 0.21999 0.19811 -0.00337
O7 0.13635 0.05887 -0.02811
O8 -0.27834 -0.21899 -0.03454
O9 0.23603 -0.19433 0.01358
O10 -0.11690 0.06760 0.00177
O11 -0.17650 -0.19886 0.03163
O12 -0.22004 0.17585 0.02238
O13 0.16339 0.18328 -0.03118
O14 0.23238 -0.19345 -0.01974
O15 -0.26280 0.21372 -0.01865
O16 0.09221 -0.07635 0.02646
O17 -0.10266 -0.01535 -0.00513
O18 0.28727 0.23300 0.03627
O19 0.10968 0.02236 0.00524
O20 -0.29609 -0.22081 -0.02893
O21 0.30734 -0.26890 0.00876
O22 -0.10699 0.08565 -0.01729
O23 -0.15669 -0.18870 0.03074
O24 -0.25196 0.20742 0.00726
O25 0.28021 0.18896 0.02104
O26 0.16919 -0.15106 -0.01918
O27 -0.23640 0.19102 0.00299
O28 0.10854 -0.06553 -0.00669
O29 -0.13301 -0.05657 0.01608
O30 0.20259 0.19434 0.00390
O31 0.13466 0.05578 -0.01231
O32 -0.20906 -0.18465 0.00167
O33 0.28264 -0.24149 -0.01306
O34 -0.12124 0.07198 0.01431
O35 -0.27157 -0.19805 -0.02421
O36 -0.19015 0.16417 0.00640
Mg1 -0.09191 0.05846 0.01003
Mg2 -0.06392 0.00750 -0.00198
Mg3 0.09426 -0.06628 0.00870
Mg4 -0.07170 0.08338 -0.00282
Mg5 -0.03911 0.02179 0.00455
Mg6 0.11799 -0.07316 -0.00727
Mg7 0.05250 -0.01487 -0.00182
Mg8 -0.06585 0.05061 -0.00744
Mg9 0.11350 -0.03830 -0.00143
Ga1 0.04730 -0.03269 -0.01008
Ga2 -0.06143 -0.03760 0.03440
Ga3 -0.06671 -0.03952 0.03640
Ga4 -0.06041 0.01983 0.00171
Ga5 0.07865 -0.00942 0.00369
Ga6 0.00923 0.01848 -0.07499

strain xy -2%
stress -0.0738 -0.1229 -0.0140 0.3200 0.0210 -4.0176
ε∞ 3.204054 3.204147 2.923594 0.000148 0.000461 -0.016204
B1 -0.41969 0.04241 0.01990
B2 0.35422 -0.04315 0.01453
B3 0.34985 0.13408 -0.02127
B4 -0.37166 -0.15824 -0.00400
B5 -0.35044 0.04706 0.00315
B6 0.39598 -0.09921 -0.01785
B7 0.33793 0.20140 0.02754
B8 -0.33076 -0.10228 0.02110
B9 -0.37933 -0.01018 -0.01898
B10 0.42226 -0.04266 0.00203
B11 0.29481 0.14722 -0.00153
B12 -0.32233 -0.16814 -0.02254
O1 -0.28246 -0.20867 -0.01611
O2 -0.18480 0.15719 -0.00043
O3 0.28061 -0.24507 -0.00949
O4 -0.09349 0.07614 -0.01389
O5 0.09870 0.02759 0.02539
O6 -0.23807 -0.21502 0.00087
O7 -0.14161 -0.06080 0.03143
O8 0.29932 0.24292 0.03646
O9 -0.22125 0.17368 -0.01568
O10 0.11252 -0.06255 0.00029
O11 0.19379 0.21462 -0.03381
O12 0.20393 -0.15564 -0.01745
O13 -0.17914 -0.19896 0.03503
O14 -0.21468 0.17333 0.01464
O15 0.24749 -0.19279 0.02106
O16 -0.08502 0.06998 -0.02948
O17 0.10003 0.02010 0.00764
O18 -0.30962 -0.25719 -0.03884
O19 -0.10787 -0.02764 -0.00707
O20 0.31749 0.24367 0.03121
O21 -0.28343 0.25038 -0.00886
O22 0.10032 -0.07819 0.01945
O23 0.17399 0.20553 -0.03434
O24 0.23288 -0.18561 -0.00307
O25 -0.29710 -0.21078 -0.01567
O26 -0.15742 0.13121 0.01457
O27 0.22144 -0.17183 -0.00055
O28 -0.10379 0.06036 0.00419
O29 0.13720 0.05832 -0.01748
O30 -0.22028 -0.21215 -0.00597
O31 -0.13950 -0.05770 0.01404
O32 0.22582 0.20136 -0.00012
O33 -0.25999 0.22461 0.01227
O34 0.11730 -0.06598 -0.01255
O35 0.28993 0.22143 0.01910
O36 0.17697 -0.14302 -0.00273
Mg1 0.09075 -0.05216 -0.01027
Mg2 0.06333 -0.00316 0.00289
Mg3 -0.09262 0.05847 -0.00980
Mg4 0.07031 -0.07783 0.00335
Mg5 0.03812 -0.01774 -0.00321
Mg6 -0.11681 0.06653 0.00732
Mg7 -0.05157 0.01070 0.00046
Mg8 0.06429 -0.04332 0.00820
Mg9 -0.11243 0.02978 0.00141
Ga1 -0.04544 0.02641 0.00294
Ga2 0.06315 0.03963 -0.03780
Ga3 0.06896 0.04195 -0.04045
Ga4 0.05940 -0.01340 0.00494
Ga5 -0.07836 0.00275 -0.01033
Ga6 -0.01211 -0.01971 0.07419
```

For the strain xx, ε∞ xx has the slope (3.227260 − 3.180745)/0.02 = 2.3257. The slope of the inverse is −ε∞⁻¹ (slope) ε∞⁻¹. Here and for the indices, ε∞ is the unstrained one of the permittivity's run, from a mesh of 3×3×2, whose xx, yy, zz, yz, xz and xy are 3.2040, 3.2038, 2.9236, 0.0008, -0.0002, 0.0000. With the light's pairs xx, yy, zz, yz, xz and xy as rows and the strains as columns, and averaged over the symmetry, p with the atoms held is:

```
-0.227  -0.068   0.052   0.001  -0.007  -0.002
-0.068  -0.226   0.052  -0.001   0.007   0.003
-0.036  -0.036  -0.053   0.000   0.000   0.000
 0.004  -0.005   0.000  -0.036   0.001  -0.003
 0.003  -0.004   0.000  -0.001  -0.037   0.004
 0.002  -0.002   0.000   0.007   0.001  -0.079
```

The strain's forces shift the atoms by the inverse of the force constants times those forces, and the Raman tensors turn the shifts into a further change of ε∞, 4π/V times their product. That adds:

```
 0.051   0.033   0.004   0.004   0.001   0.001
 0.033   0.051   0.005  -0.005  -0.001  -0.001
 0.054   0.056   0.010  -0.001  -0.001   0.001
-0.001   0.000  -0.001   0.004   0.002  -0.005
 0.004  -0.005   0.000  -0.002   0.003  -0.001
 0.001   0.001   0.000  -0.002   0.004   0.009
```

So the whole tensor is:

```
-0.176  -0.035   0.056   0.005  -0.007  -0.001
-0.036  -0.176   0.057  -0.006   0.005   0.002
 0.017   0.019  -0.043  -0.001  -0.001   0.001
 0.003  -0.004  -0.001  -0.032   0.003  -0.009
 0.008  -0.008   0.000  -0.003  -0.033   0.004
 0.003  -0.001   0.000   0.005   0.005  -0.070
```

The strain xx was repeated from a mesh of 4×4×3, which returned these values of ε∞ for its two senses:

```
3.227979 3.211290 2.927033 0.000442 -0.000552 -0.000063
3.181406 3.197201 2.920757 0.001215 0.000055 0.000404
```

Its largest entry is p₁₁ = -0.176. The tests of the frequencies move the ions' part by up to 0.0000, and the Raman tensors' error by up to 0.0006. That repeat moves its column by up to 0.0003. In quadrature, and rounded up, that is ±0.001. The cutoff and the size of the strains weren't tested.

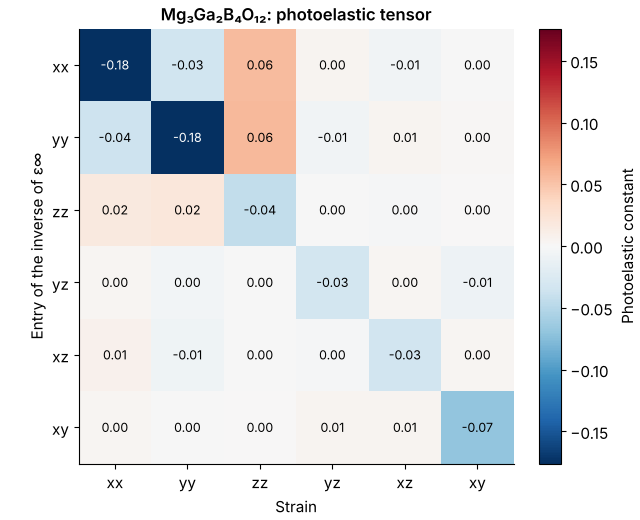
The photoelastic constants of polymorph F2 of Mg3Ga2B4O12, with the atoms free: the change of each entry of the inverse of ε∞ for each strain.

The same stresses and forces give the elastic constants in GPa, with the atoms free:

```
402.1  131.5   79.3   -2.9   17.4   -1.2
131.5  402.3   78.8    3.3  -16.7   -0.4
 79.3   78.8  250.0    0.4    0.8   -0.5
 -2.9    3.3    0.4   68.7   -0.3  -16.4
 17.4  -16.7    0.8   -0.3   68.9   -2.7
 -1.2   -0.4   -0.5  -16.4   -2.7  134.7
```

Their inverse gives the strains for a pressure of 1 GPa as -0.1414, -0.1413, -0.3106, 0.0020, 0.0050, -0.0025%. Through p, ε∞ then changes by -0.00127, -0.00126 and -0.00070 along x, y and z, and over 2n that is -0.00036, -0.00035 and -0.00020 in the index for each GPa.

Sound bends light in proportion to n⁶p²/ρv³. The density ρ is 4033 kg/m³, and the speed v of a compression along each axis, taken as √(C/ρ) with that axis's own constant, is 9985, 9988 and 7873 m/s. With the light's polarisation as rows and the sound's direction as columns, the figures in 10⁻¹⁵ s³/kg are:

```
0.25  0.01  0.05
0.01  0.25  0.05
0.00  0.00  0.02
```

That leaves out the coupling to shear waves along an axis of low symmetry.

The error bars are numerical, and rounded up. They leave out the functional's own error, which is usually the larger, and all effects of temperature.

These are this log's own runs. The modes and the unstrained crystal's tensors are from those of the earlier logs, whose wall times name their builds.

```
Our DFT code, r²SCAN+rVV10, the stress and forces of a strained cell: 63 atoms (P1 at rest), 4×4×3 k-points, 500 eV, 24 s (median of 12 runs) on one NVIDIA H100 GPU
Our DFT code, r²SCAN, ε∞ of a strained cell: 63 atoms (P1 at rest), 3×3×2 k-points, 500 eV, 74 s (median of 12 runs) on one NVIDIA H100 GPU; the unmoved cell's ε∞ took 6 s, but in a newer build
Our DFT code, r²SCAN, ε∞ of a strained cell, from a finer mesh: 63 atoms (P1 at rest), 4×4×3 k-points, 500 eV, 3.1 min (median of 2 runs) on one NVIDIA H100 GPU
```
